# Work function: Fe3Si4Se12F, polymorph S1

The nominal charges in Fe3Si4Se12F are Fe +3, Si +4, Se -2 and F -1.

## Set-up

The slabs are cut from polymorph S1, as DFT relaxed it. All the spins start parallel, as in the crystal's lowest order in r²SCAN+U. No other order or filling of the orbitals was tried in the slabs. U is 2.6 eV on Fe, as calculated for this crystal. The crystal's cell and atoms were relaxed without U, and are kept. The slabs are those of the surface energies, with the same indices.

As it is calculated here the crystal is a metal, so it has a work function and no band edges. That is the energy from the Fermi level to the vacuum just outside a face.

## The (0 1 −2) face

The slab has 60 atoms in 3 repeats of the crystal, and as cut is 15.8 Å thick. No thicker one was run in DFT.

This is VASP's electrostatic energy of an electron, averaged over planes, on the slab's own zero. Each pair is a height above the slab's middle in Å and the energy in eV.

```
−14.45 4.397; −13.95 4.397; −13.45 4.397; −12.95 4.398; −12.45 4.398; −11.95 4.398; −11.45 4.399; −10.95 4.399; −10.45 4.399; −9.95 4.397; −9.45 4.381; −8.95 4.302; −8.45 3.933; −7.95 2.263; −7.45 −0.693; −6.95 −2.264; −6.45 −2.679; −5.95 −7.203; −5.45 −11.703; −4.95 −8.383; −4.45 −4.593; −3.95 −4.268; −3.45 −2.254; −2.95 −1.311; −2.45 −0.641; −1.95 −2.617; −1.45 −2.804; −0.95 −3.738; −0.45 −5.710; 0.05 −9.295; 0.55 −7.749; 1.05 −4.537; 1.55 −2.823; 2.05 −2.684; 2.55 −2.451; 3.05 −2.541; 3.55 −3.055; 4.05 −3.040; 4.55 −5.161; 5.05 −6.503; 5.55 −7.114; 6.05 −7.499; 6.55 −3.300; 7.05 −0.255; 7.55 1.292; 8.05 3.238; 8.55 4.468; 9.05 4.725; 9.55 4.778; 10.05 4.788; 10.55 4.790; 11.05 4.790; 11.55 4.790; 12.05 4.790; 12.55 4.789; 13.05 4.789; 13.55 4.789; 14.05 4.789; 14.55 4.789
```

The vacuum level, read 1.5 Å from the cell's edge, is 4.397 eV below the slab and 4.789 above it. It changes by 0.001 eV over the next 0.7 Å inward.

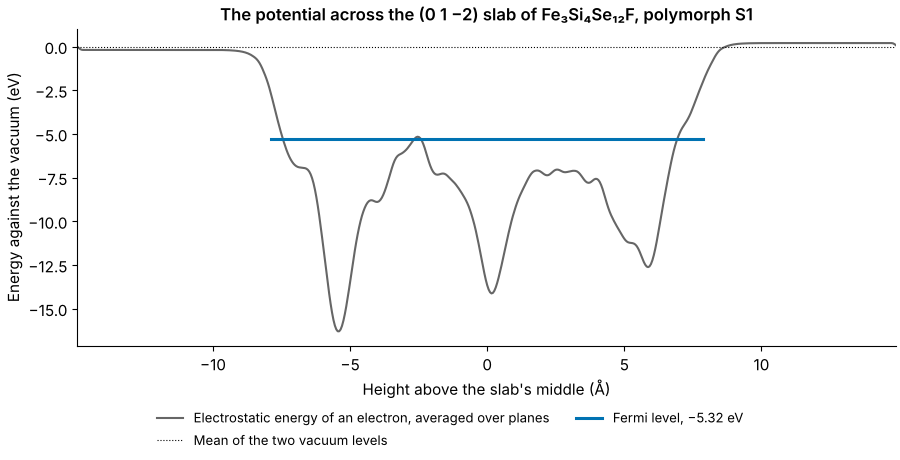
The potential across the (0 1 −2) slab in r²SCAN+rVV10+U, with its Fermi level. The step at the cell's edge is the dipole correction.

```
 E-fermi :  -0.7226     XC(G=0):  -5.3260     alpha+bet : -4.7434
```

The slab's Fermi level is −0.723 eV, so its work function is 5.12 and 5.51 eV below and above.

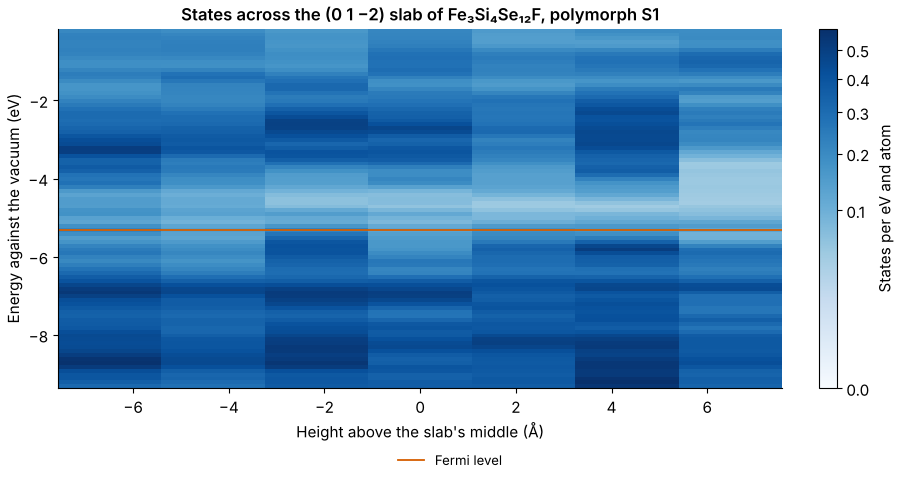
The density of states in slices across the (0 1 −2) slab in r²SCAN+rVV10+U, counting only what lies within the atoms' spheres, with each atom shared between its two nearest slices. It comes from a 10×2×1 mesh with each level broadened by a Gaussian of 0.1 eV, so edges are blurred and a wide band can show false dips. The colour scale is stretched at its low end, so that faint states show.

## Result and limits

In r²SCAN+rVV10+U the work function is 5.12 and 5.51 eV on the two sides of (0 1 −2). The faces are clean and in vacuum. Water, adsorbates or another termination add dipoles, which would move these levels. Spin–orbit coupling is left out. The error of U isn't in the bar. (0 1 −2) is at PET-OMat's geometry, and has no error bar.

With the slabs' settings the crystal itself has forces of up to 1.35 eV/Å, so it is far from rest under U. No error bar covers that. The electronic cycles of (0 1 −2) met their limit on the energy while the density's residual was still 0.045, so its levels against the vacuum are less sure than an error bar would say.
